# Inelastic neutron scattering: Ba4Ti3Si3, polymorph S13

Ba4Ti3Si3 is treated as an alloy, with no charges.

The phonons here are calculated in the learned interatomic potential that was used for the structure search.

A neutron that creates a phonon loses that phonon's energy, so the scattering at each momentum transfer Q maps the spectrum. For one mode of angular frequency ω and eigenvector e, the strength is |Σ b·exp(−Q·U·Q/2)·(Q·e)/√m|²·(n + 1)·ħ/(2ω). Σ runs over the primitive cell's N atoms, b is the natural element's coherent scattering length in pymatgen's table, U the atom's mean square displacement, m its mass and n the mode's occupation. The dynamical matrix is taken at Q with the atoms' positions in its phases, so e already holds the phase factor through which the atoms interfere. S(Q, E) is the sum of the strengths in an energy bin, averaged over the directions of Q, and divided by N and by the bin's width. Modes under 0.1 THz are left out.

## Polymorph S13

The phonons are the learned potential's, from a supercell of 1320 atoms. In each of 40 shells of Q, 0.25 1/Å thick, 100 vectors were drawn at random. The table gives S(Q, E) in thousandths of fm² per meV and atom, averaged over ranges of Q in 1/Å. Empty rows are skipped. Below the optical modes the scattering comes from few of the vectors, and is the least sure. Warming fills the low modes, but its thermal factor also weakens every one-phonon line, so the warm spectrum can lie under the cold one at high energies.

| Energy (meV) | 20 K, Q 0 to 2 | 20 K, Q 2 to 4 | 20 K, Q 4 to 6 | 20 K, Q 6 to 8 | 20 K, Q 8 to 10 | 300 K, Q 2 to 10 |
| --- | --- | --- | --- | --- | --- | --- |
| 0.0 to 1.3 | 4.6 | 7.4 | 25.7 | 34.3 | 64.7 | 166.3 |
| 1.3 to 2.6 | 4.9 | 26.9 | 64.3 | 110.5 | 153.2 | 284.5 |
| 2.6 to 4.0 | 4.6 | 29.1 | 75.0 | 134.4 | 195.5 | 243.5 |
| 4.0 to 5.3 | 5.0 | 34.4 | 87.0 | 164.8 | 232.3 | 246.7 |
| 5.3 to 6.6 | 4.2 | 31.4 | 78.7 | 148.6 | 216.4 | 195.6 |
| 6.6 to 7.9 | 3.9 | 26.5 | 68.8 | 124.6 | 189.1 | 156.4 |
| 7.9 to 9.3 | 3.3 | 23.5 | 61.7 | 112.3 | 165.9 | 126.4 |
| 9.3 to 10.6 | 3.2 | 22.8 | 60.8 | 110.0 | 170.6 | 121.1 |
| 10.6 to 11.9 | 2.0 | 13.2 | 34.8 | 62.1 | 95.5 | 63.9 |
| 11.9 to 13.2 | 0.8 | 5.0 | 13.5 | 26.6 | 39.1 | 30.2 |
| 13.2 to 14.5 | 1.1 | 6.3 | 14.8 | 27.5 | 43.1 | 31.9 |
| 14.5 to 15.9 | 1.4 | 6.5 | 16.7 | 32.6 | 50.2 | 35.2 |
| 15.9 to 17.2 | 1.3 | 5.6 | 14.8 | 27.4 | 43.1 | 29.7 |
| 17.2 to 18.5 | 1.9 | 8.4 | 22.6 | 39.2 | 60.3 | 35.7 |
| 18.5 to 19.8 | 1.7 | 7.4 | 19.4 | 35.7 | 49.9 | 29.7 |
| 19.8 to 21.2 | 1.5 | 7.3 | 18.4 | 34.9 | 50.6 | 28.3 |
| 21.2 to 22.5 | 2.0 | 8.9 | 24.7 | 44.3 | 64.3 | 32.5 |
| 22.5 to 23.8 | 1.2 | 5.0 | 12.7 | 25.0 | 37.7 | 22.0 |
| 23.8 to 25.1 | 1.4 | 6.8 | 17.1 | 31.1 | 48.5 | 24.0 |
| 25.1 to 26.4 | 0.9 | 4.5 | 11.8 | 22.7 | 33.7 | 18.7 |
| 26.4 to 27.8 | 0.9 | 4.8 | 12.6 | 23.9 | 36.6 | 19.7 |
| 27.8 to 29.1 | 0.7 | 3.8 | 10.1 | 18.3 | 28.7 | 15.4 |
| 29.1 to 30.4 | 0.4 | 2.6 | 6.5 | 12.4 | 18.8 | 9.9 |
| 30.4 to 31.7 | 0.3 | 3.1 | 7.9 | 15.0 | 22.5 | 11.2 |
| 31.7 to 33.1 | 0.5 | 5.1 | 13.1 | 24.3 | 36.2 | 17.5 |
| 33.1 to 34.4 | 0.4 | 3.7 | 9.3 | 16.7 | 25.9 | 12.2 |
| 34.4 to 35.7 | 0.3 | 3.3 | 8.3 | 14.4 | 22.2 | 10.4 |
| 35.7 to 37.0 | 0.2 | 1.9 | 4.6 | 8.7 | 13.0 | 6.1 |
| 37.0 to 38.3 | 0.2 | 2.3 | 6.1 | 10.1 | 16.2 | 7.7 |
| 38.3 to 39.7 | 0.5 | 4.8 | 12.0 | 21.1 | 33.2 | 15.8 |
| 39.7 to 41.0 | 0.4 | 5.3 | 13.3 | 23.3 | 34.2 | 16.8 |
| 41.0 to 42.3 | 0.3 | 3.0 | 7.9 | 13.4 | 20.7 | 9.5 |
| 42.3 to 43.6 | 0.4 | 4.9 | 13.3 | 22.4 | 34.3 | 16.0 |
| 43.6 to 45.0 | 0.3 | 4.0 | 10.2 | 17.3 | 26.1 | 12.3 |
| 45.0 to 46.3 | 0.2 | 2.7 | 7.0 | 13.1 | 17.9 | 8.7 |
| 47.6 to 48.9 | 0.1 | 1.4 | 3.8 | 6.9 | 10.1 | 4.5 |
| 48.9 to 50.2 | 0.1 | 1.2 | 3.2 | 5.8 | 8.5 | 3.9 |
| 50.2 to 51.6 | 0.1 | 0.8 | 2.3 | 4.3 | 6.0 | 2.7 |

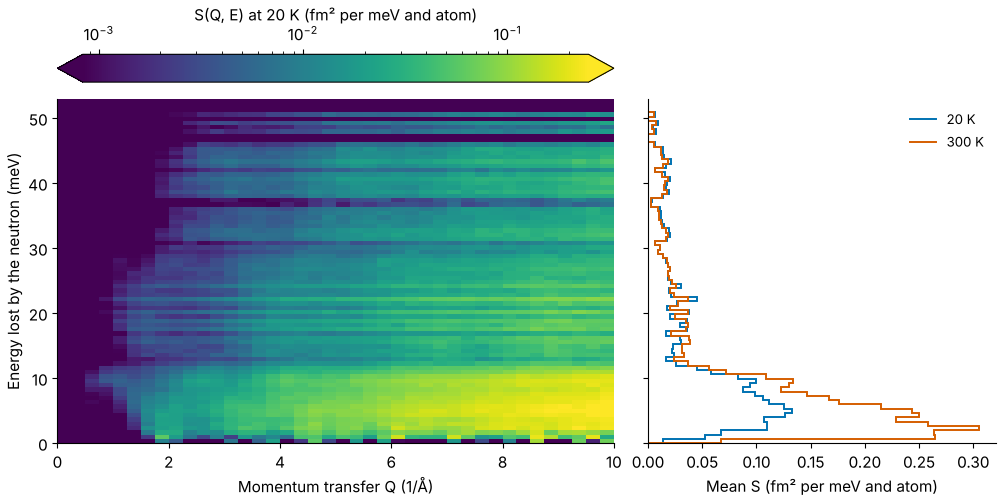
The coherent one-phonon scattering by a powder of S13 at 20 K (left, on a logarithmic scale), and its mean over Q from 2 to 10 1/Å at two temperatures (right). The speckle comes from sampling 100 vectors in each shell of Q.

These are the peaks of the mean spectrum at 20 K. A peak is a bin, 0.66 meV wide, that stands over three combined standard errors above the dip between it and any higher one. The search starts after the first bin that lies wholly above 0.1 THz, and at most the ten highest are listed.

| Energy (meV) | THz | S (fm² per meV and atom) | Standard error of S over ten batches of directions |
| --- | --- | --- | --- |
| 5.0 | 1.20 | 0.1326 | ±0.0017 |
| 9.6 | 2.32 | 0.0992 | ±0.0011 |
| 15.5 | 3.76 | 0.0300 | ±0.0005 |
| 17.5 | 4.24 | 0.0359 | ±0.0007 |
| 18.8 | 4.56 | 0.0357 | ±0.0004 |
| 20.2 | 4.88 | 0.0381 | ±0.0006 |
| 22.1 | 5.35 | 0.0449 | ±0.0006 |
| 24.1 | 5.83 | 0.0303 | ±0.0004 |
| 40.7 | 9.83 | 0.0206 | ±0.0005 |
| 43.3 | 10.47 | 0.0213 | ±0.0004 |

## Limits

The bars cover the sampling alone. Incoherent scattering, absorption, scattering by several phonons and the modes' widths are left out, as is which Q and E an instrument can reach.
